# Raman spectra of a single crystal: Sr5Ge2Cl2, polymorph S1

The nominal charges in Sr5Ge2Cl2 are Sr +2, Ge -4 and Cl -1.

The state of this polymorph that was run is S3.

The modes are from r²SCAN+rVV10, and the response to a field from r²SCAN, in our DFT code.

A single crystal shows a mode's Raman tensor entry by entry. With the laser polarised along i and the analyser along j, a line's area goes as the square of the entry ij, summed over a degenerate mode's partners, times (ν₀ − ν)⁴ (n + 1)/ν, as in a powder. So turning the crystal sorts the lines by symmetry. The tensors are those calculated for the Raman spectrum, in the Cartesian axes of the relaxed cell, and are printed in its log.

The largest area is that of the mode at 138 cm⁻¹ (Ag) in the geometry xx, where the squared entry is 1193.3043 Å⁴/amu. With that as 100, at 532 nm and 300 K, the areas are:

| cm⁻¹ | Symmetry | xx | yy | zz | yz | xz | xy |
| --- | --- | --- | --- | --- | --- | --- | --- |
| 32.9 | B2g | 0.0 | 0.0 | 0.0 | 0.0 | 0.0 | 0.0 |
| 33.9 | B3g | 0.0 | 0.0 | 0.0 | 0.0 | 4.9 | 0.0 |
| 49.8 | B3g | 0.0 | 0.0 | 0.0 | 0.0 | 0.8 | 0.0 |
| 60.5 | B1g | 0.0 | 0.0 | 0.0 | 0.0 | 0.0 | 8.0 |
| 60.5 | B2g | 0.0 | 0.0 | 0.0 | 0.1 | 0.0 | 0.0 |
| 61.6 | Ag | 3.9 | 1.4 | 0.4 | 0.0 | 0.0 | 0.0 |
| 71.4 | Ag | 0.1 | 0.8 | 0.3 | 0.0 | 0.0 | 0.0 |
| 72.5 | B1g | 0.0 | 0.0 | 0.0 | 0.0 | 0.0 | 3.0 |
| 73.0 | B2g | 0.0 | 0.0 | 0.0 | 0.7 | 0.0 | 0.0 |
| 75.0 | B3g | 0.0 | 0.0 | 0.0 | 0.0 | 0.5 | 0.0 |
| 75.7 | B1g | 0.0 | 0.0 | 0.0 | 0.0 | 0.0 | 1.6 |
| 77.2 | B3g | 0.0 | 0.0 | 0.0 | 0.0 | 1.0 | 0.0 |
| 82.1 | B3g | 0.0 | 0.0 | 0.0 | 0.0 | 1.3 | 0.0 |
| 83.3 | B2g | 0.0 | 0.0 | 0.0 | 0.4 | 0.0 | 0.0 |
| 87.6 | Ag | 9.3 | 0.9 | 0.3 | 0.0 | 0.0 | 0.0 |
| 91.4 | B1g | 0.0 | 0.0 | 0.0 | 0.0 | 0.0 | 5.1 |
| 91.8 | B3g | 0.0 | 0.0 | 0.0 | 0.0 | 11.3 | 0.0 |
| 93.6 | B3g | 0.0 | 0.0 | 0.0 | 0.0 | 0.4 | 0.0 |
| 93.9 | B2g | 0.0 | 0.0 | 0.0 | 0.3 | 0.0 | 0.0 |
| 94.2 | Ag | 42.7 | 6.4 | 10.9 | 0.0 | 0.0 | 0.0 |
| 101.3 | B3g | 0.0 | 0.0 | 0.0 | 0.0 | 0.5 | 0.0 |
| 102.0 | B2g | 0.0 | 0.0 | 0.0 | 0.2 | 0.0 | 0.0 |
| 104.7 | B1g | 0.0 | 0.0 | 0.0 | 0.0 | 0.0 | 0.1 |
| 105.0 | B2g | 0.0 | 0.0 | 0.0 | 0.5 | 0.0 | 0.0 |
| 107.7 | Ag | 0.4 | 0.2 | 3.1 | 0.0 | 0.0 | 0.0 |
| 110.4 | B1g | 0.0 | 0.0 | 0.0 | 0.0 | 0.0 | 12.6 |
| 115.2 | B1g | 0.0 | 0.0 | 0.0 | 0.0 | 0.0 | 6.4 |
| 119.2 | B2g | 0.0 | 0.0 | 0.0 | 0.1 | 0.0 | 0.0 |
| 120.4 | B3g | 0.0 | 0.0 | 0.0 | 0.0 | 7.9 | 0.0 |
| 123.3 | Ag | 29.0 | 0.2 | 0.3 | 0.0 | 0.0 | 0.0 |
| 124.5 | B1g | 0.0 | 0.0 | 0.0 | 0.0 | 0.0 | 0.6 |
| 129.1 | Ag | 5.6 | 6.6 | 18.8 | 0.0 | 0.0 | 0.0 |
| 129.5 | B2g | 0.0 | 0.0 | 0.0 | 0.3 | 0.0 | 0.0 |
| 131.0 | B1g | 0.0 | 0.0 | 0.0 | 0.0 | 0.0 | 0.4 |
| 131.8 | B3g | 0.0 | 0.0 | 0.0 | 0.0 | 1.6 | 0.0 |
| 133.5 | B3g | 0.0 | 0.0 | 0.0 | 0.0 | 0.0 | 0.0 |
| 136.2 | Ag | 0.4 | 1.3 | 5.3 | 0.0 | 0.0 | 0.0 |
| 136.3 | B2g | 0.0 | 0.0 | 0.0 | 0.0 | 0.0 | 0.0 |
| 137.7 | Ag | 100.0 | 8.9 | 6.0 | 0.0 | 0.0 | 0.0 |
| 138.1 | B2g | 0.0 | 0.0 | 0.0 | 0.7 | 0.0 | 0.0 |
| 141.6 | B3g | 0.0 | 0.0 | 0.0 | 0.0 | 0.5 | 0.0 |
| 147.3 | B1g | 0.0 | 0.0 | 0.0 | 0.0 | 0.0 | 4.3 |
| 148.8 | Ag | 12.4 | 7.9 | 13.2 | 0.0 | 0.0 | 0.0 |
| 153.4 | B2g | 0.0 | 0.0 | 0.0 | 0.0 | 0.0 | 0.0 |
| 153.8 | B3g | 0.0 | 0.0 | 0.0 | 0.0 | 0.4 | 0.0 |
| 159.4 | B1g | 0.0 | 0.0 | 0.0 | 0.0 | 0.0 | 0.0 |
| 162.9 | B3g | 0.0 | 0.0 | 0.0 | 0.0 | 0.1 | 0.0 |
| 165.2 | B1g | 0.0 | 0.0 | 0.0 | 0.0 | 0.0 | 0.2 |
| 170.6 | Ag | 97.2 | 10.4 | 23.4 | 0.0 | 0.0 | 0.0 |
| 170.9 | B3g | 0.0 | 0.0 | 0.0 | 0.0 | 0.1 | 0.0 |
| 171.2 | B2g | 0.0 | 0.0 | 0.0 | 0.9 | 0.0 | 0.0 |
| 189.3 | B2g | 0.0 | 0.0 | 0.0 | 0.1 | 0.0 | 0.0 |
| 194.0 | Ag | 2.5 | 0.1 | 0.1 | 0.0 | 0.0 | 0.0 |
| 201.1 | B1g | 0.0 | 0.0 | 0.0 | 0.0 | 0.0 | 2.6 |

The Raman tensors are static ones, which hold for a laser well below the crystal's electronic transitions. On its k-mesh, r²SCAN+rVV10 gives 0.40 eV for both the gap and the smallest direct gap. The r²SCAN run for the field gives a gap of 0.43 eV on its own mesh. The laser's 2.33 eV is above every gap calculated here, so the crystal is likely to absorb the light and scatter it resonantly.

These gaps are only a guide to where absorption starts, since semilocal functionals tend to make gaps too small, a k-mesh can miss the band edges, and excitons are left out. The modes' frequencies and symmetries don't depend on the laser, but the strengths are those of scattering far from resonance, and a spectrum measured with this laser may have different ones.

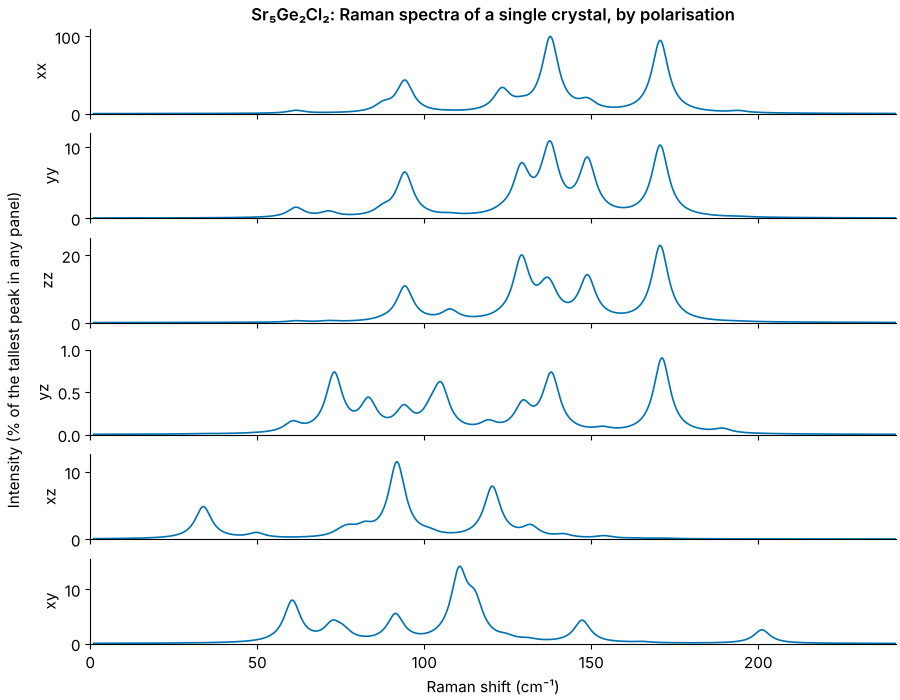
The Raman spectra of a single crystal of polymorph S1 of Sr5Ge2Cl2 at 532 nm and 300 K, with resonance left out. Each panel's two letters are the Cartesian axes along which the incoming and the scattered light are polarised, and each has its own scale. Lines are drawn 6 cm⁻¹ wide.
